# Thermal conductivity of the lattice: RbMgAuBr4, polymorph S3

The DFT runs are in VASP (r²SCAN+rVV10).

The nominal charges in RbMgAuBr4 are Rb +1, Mg +2, Au +1 and Br -1.

The phonons here are calculated in the learned interatomic potential that was used for the structure search.

Phonons carry heat in two ways. Each mode travels as a particle until it is scattered, which gives κ = Σ c·v·v·τ/V from its heat capacity c, group velocity v and lifetime τ. Where branches lie closer together than their widths, heat also passes between them like a wave. That second part, the coherence, comes from the terms of the Green–Kubo formula that join two different branches at one wave vector, each weighted by a Lorentzian of their difference in frequency with the sum of their widths. It is negligible in simple crystals, but its share grows with temperature, and it can dominate in large or soft cells. Both need the modes' widths, and so the cubic part of the energy.

## Polymorph S3

The structure (28 atoms in the primitive cell) is at rest in the potential, and its harmonic constants come from a supercell of 1456 atoms.

### How anharmonic it is

Six supercells were drawn at each temperature from the harmonic phonons' own distribution of displacements, with zero-point motion and without modes under 0.3 THz. The measure is the rms of the force that the harmonic constants miss, over the rms of the whole force. The test's supercell is smaller than the phonons', and has harmonic constants of its own. Perturbation theory is taken here to be rough where that passes 0.4.

| T (K) | All atoms | Mg | Br | Rb | Au |
| --- | --- | --- | --- | --- | --- |
| 100 | 0.193 | 0.227 | 0.190 | 0.250 | 0.165 |
| 300 | 0.331 | 0.355 | 0.322 | 0.435 | 0.305 |
| 600 | 0.517 | 0.570 | 0.502 | 0.626 | 0.455 |

### Third-order force constants

Each atom of the primitive cell was moved by ±0.03 Å along each axis, together with each atom within 6.61 Å of it, in a supercell of 112 atoms. That took 40,968 supercells. From the force F on a third atom, Φ = −[F(+,+) − F(+,−) − F(−,+) + F(−,−)]/(4h²), where h is the step. The constants were kept for the 23,626 ordered sets of three atoms, the first in the primitive cell, that all lie within that range of one another. They should not depend on the order of the three, and averaging over the orders changed them by 1.02%. They should also sum to zero over any one atom, since moving the whole crystal costs nothing. The cut-off breaks that rule slightly, and restoring it changed them by 0.60%.

### Widths

A mode decays into two others, or merges with one, at a rate given by the golden rule, and its width is that rate over 2π. The sum runs over a mesh of 192 wave vectors, of which 100 are distinct, with tetrahedra for the conservation of energy. Natural isotopes add a width that doesn't depend on temperature. Widths here are full widths in THz, and a lifetime is τ = 1/(2π × width). These are the optical modes at Γ. The rule fails for a mode that is wider than its frequency, and overstates the isotopes' width in a flat branch. No separate long-range electric term is added to the phonons, so the splitting of longitudinal from transverse optical modes is missing at Γ and rough near it.

| Mode | THz | Width at 100 K | 300 K | 600 K | From isotopes | Lifetime at 300 K (ps) |
| --- | --- | --- | --- | --- | --- | --- |
| 4 | 0.64 | 0.0235 | 0.0732 | 0.1469 | 0.0000 | 2.17 |
| 5 | 0.79 | 0.0127 | 0.0406 | 0.0817 | 0.0000 | 3.92 |
| 6 | 0.88 | 0.0242 | 0.0764 | 0.1537 | 0.0000 | 2.08 |
| 7 | 0.91 | 0.0164 | 0.0525 | 0.1057 | 0.0000 | 3.03 |
| 8 | 1.02 | 0.0170 | 0.0535 | 0.1076 | 0.0000 | 2.97 |
| 9 | 1.08 | 0.0220 | 0.0707 | 0.1427 | 0.0001 | 2.25 |
| 10 | 1.11 | 0.0279 | 0.0877 | 0.1763 | 0.0001 | 1.81 |
| 11 | 1.16 | 0.0167 | 0.0527 | 0.1060 | 0.0000 | 3.02 |
| 12 | 1.21 | 0.0228 | 0.0721 | 0.1450 | 0.0002 | 2.20 |
| 13 | 1.25 | 0.0224 | 0.0704 | 0.1414 | 0.0001 | 2.26 |
| 14 | 1.32 | 0.0199 | 0.0631 | 0.1270 | 0.0001 | 2.52 |
| 15 | 1.41 | 0.0260 | 0.0822 | 0.1653 | 0.0001 | 1.93 |
| 16 | 1.45 | 0.0237 | 0.0742 | 0.1491 | 0.0001 | 2.14 |
| 17 | 1.48 | 0.0313 | 0.0992 | 0.1994 | 0.0002 | 1.60 |
| 18 | 1.52 | 0.0174 | 0.0556 | 0.1120 | 0.0002 | 2.85 |
| 19 | 1.57 | 0.0267 | 0.0831 | 0.1667 | 0.0004 | 1.91 |
| 20 | 1.64 | 0.0408 | 0.1267 | 0.2544 | 0.0001 | 1.25 |
| 21 | 1.65 | 0.0306 | 0.0963 | 0.1936 | 0.0003 | 1.65 |
| 22 | 1.70 | 0.0306 | 0.0963 | 0.1937 | 0.0005 | 1.64 |
| 23 | 1.73 | 0.0491 | 0.1517 | 0.3045 | 0.0005 | 1.05 |
| 24 | 1.76 | 0.0243 | 0.0762 | 0.1532 | 0.0002 | 2.08 |
| 25 | 1.83 | 0.0376 | 0.1157 | 0.2321 | 0.0004 | 1.37 |
| 26 | 1.86 | 0.0317 | 0.0990 | 0.1988 | 0.0004 | 1.60 |
| 27 | 1.92 | 0.0323 | 0.1002 | 0.2011 | 0.0004 | 1.58 |
| 28 | 1.98 | 0.0448 | 0.1383 | 0.2774 | 0.0004 | 1.15 |
| 29 | 2.01 | 0.0437 | 0.1343 | 0.2693 | 0.0005 | 1.18 |
| 30 | 2.06 | 0.0387 | 0.1189 | 0.2385 | 0.0004 | 1.33 |
| 31 | 2.11 | 0.0304 | 0.0951 | 0.1912 | 0.0006 | 1.66 |
| 32 | 2.12 | 0.0371 | 0.1171 | 0.2355 | 0.0003 | 1.36 |
| 33 | 2.18 | 0.0401 | 0.1238 | 0.2484 | 0.0006 | 1.28 |
| 34 | 2.28 | 0.0363 | 0.1107 | 0.2219 | 0.0008 | 1.43 |
| 35 | 2.30 | 0.0326 | 0.1005 | 0.2016 | 0.0005 | 1.58 |
| 36 | 2.35 | 0.0338 | 0.1060 | 0.2131 | 0.0003 | 1.50 |
| 37 | 2.40 | 0.0360 | 0.1094 | 0.2194 | 0.0008 | 1.44 |
| 38 | 2.44 | 0.0449 | 0.1362 | 0.2729 | 0.0014 | 1.16 |
| 39 | 2.49 | 0.0414 | 0.1318 | 0.2655 | 0.0004 | 1.20 |
| 40 | 2.54 | 0.0536 | 0.1792 | 0.3629 | 0.0008 | 0.884 |
| 41 | 2.58 | 0.0334 | 0.1071 | 0.2160 | 0.0008 | 1.47 |
| 42 | 2.62 | 0.0533 | 0.1672 | 0.3363 | 0.0018 | 0.942 |
| 43 | 2.66 | 0.0568 | 0.1772 | 0.3563 | 0.0008 | 0.894 |
| 44 | 2.72 | 0.0496 | 0.1553 | 0.3122 | 0.0005 | 1.02 |
| 45 | 2.74 | 0.0315 | 0.0946 | 0.1892 | 0.0003 | 1.68 |
| 46 | 2.82 | 0.0512 | 0.1576 | 0.3163 | 0.0021 | 0.997 |
| 47 | 2.85 | 0.0517 | 0.1603 | 0.3221 | 0.0022 | 0.979 |
| 48 | 2.89 | 0.0436 | 0.1351 | 0.2713 | 0.0008 | 1.17 |
| 49 | 3.02 | 0.0651 | 0.2006 | 0.4027 | 0.0034 | 0.780 |
| 50 | 3.06 | 0.0590 | 0.1802 | 0.3615 | 0.0017 | 0.875 |
| 51 | 3.09 | 0.0633 | 0.1943 | 0.3899 | 0.0016 | 0.812 |
| 52 | 3.13 | 0.0580 | 0.1913 | 0.3871 | 0.0019 | 0.824 |
| 53 | 3.14 | 0.0428 | 0.1364 | 0.2749 | 0.0007 | 1.16 |
| 54 | 3.21 | 0.0435 | 0.1500 | 0.3052 | 0.0010 | 1.05 |
| 55 | 3.31 | 0.0496 | 0.1562 | 0.3143 | 0.0016 | 1.01 |
| 56 | 3.39 | 0.0514 | 0.1701 | 0.3443 | 0.0022 | 0.924 |
| 57 | 3.46 | 0.0515 | 0.1663 | 0.3357 | 0.0022 | 0.945 |
| 58 | 3.59 | 0.0380 | 0.1274 | 0.2584 | 0.0030 | 1.22 |
| 59 | 3.64 | 0.0531 | 0.1742 | 0.3523 | 0.0028 | 0.899 |
| 60 | 3.80 | 0.0377 | 0.1243 | 0.2518 | 0.0025 | 1.26 |
| 61 | 4.24 | 0.0709 | 0.2135 | 0.4278 | 0.0038 | 0.732 |
| 62 | 4.28 | 0.0614 | 0.1829 | 0.3660 | 0.0030 | 0.856 |
| 63 | 4.47 | 0.0655 | 0.1972 | 0.3953 | 0.0019 | 0.800 |
| 64 | 4.66 | 0.1293 | 0.3957 | 0.7941 | 0.0050 | 0.397 |
| 65 | 4.78 | 0.2000 | 0.6223 | 1.2513 | 0.0001 | 0.256 |
| 66 | 4.88 | 0.1495 | 0.4613 | 0.9268 | 0.0075 | 0.340 |
| 67 | 5.30 | 0.0230 | 0.0737 | 0.1487 | 0.0303 | 1.53 |
| 68 | 5.86 | 0.1976 | 0.5888 | 1.1789 | 0.0196 | 0.262 |
| 69 | 5.89 | 0.0849 | 0.2505 | 0.5009 | 0.0499 | 0.530 |
| 70 | 6.03 | 0.0315 | 0.0916 | 0.1828 | 0.1577 | 0.638 |
| 71 | 6.22 | 0.0456 | 0.1370 | 0.2744 | 0.0625 | 0.798 |
| 72 | 6.30 | 0.1851 | 0.5440 | 1.0878 | 0.0177 | 0.283 |
| 73 | 6.62 | 0.1924 | 0.5696 | 1.1393 | 0.0000 | 0.279 |
| 74 | 7.02 | 0.0440 | 0.1202 | 0.2380 | 0.0286 | 1.07 |
| 75 | 7.30 | 0.1075 | 0.2909 | 0.5758 | 0.0223 | 0.508 |
| 76 | 7.33 | 0.0915 | 0.2545 | 0.5052 | 0.0639 | 0.500 |
| 77 | 7.41 | 0.0426 | 0.1188 | 0.2358 | 0.0170 | 1.17 |
| 78 | 7.43 | 0.0791 | 0.2145 | 0.4247 | 0.0107 | 0.707 |
| 79 | 7.56 | 0.1275 | 0.3611 | 0.7186 | 0.0000 | 0.441 |
| 80 | 8.03 | 0.2174 | 0.5810 | 1.1482 | 0.0820 | 0.240 |
| 81 | 8.08 | 0.1537 | 0.4063 | 0.8016 | 0.0048 | 0.387 |
| 82 | 8.23 | 0.1846 | 0.4677 | 0.9178 | 0.0636 | 0.300 |
| 83 | 8.75 | 0.1616 | 0.4176 | 0.8212 | 0.1893 | 0.262 |
| 84 | 8.87 | 0.1595 | 0.4138 | 0.8140 | 0.0373 | 0.353 |

Over the whole mesh at 300 K, with the branches numbered by frequency and the means weighted by heat capacity:

| Branch | Mean THz | Heat capacity (kJ/(m³ K)) | Mean speed (km/s) | Mean width (THz) | Particle conductivity (mW/(m K)) |
| --- | --- | --- | --- | --- | --- |
| 1 | 0.47 | 16.6 | 0.644 | 0.0436 | 27.7 |
| 2 | 0.57 | 16.6 | 0.591 | 0.0313 | 28.5 |
| 3 | 0.69 | 16.6 | 0.555 | 0.0420 | 20.2 |
| 4 | 0.78 | 16.6 | 0.347 | 0.0450 | 3.9 |
| 5 | 0.85 | 16.6 | 0.342 | 0.0470 | 2.9 |
| 6 | 0.91 | 16.6 | 0.254 | 0.0545 | 1.5 |
| 7 | 0.97 | 16.6 | 0.271 | 0.0551 | 1.6 |
| 8 | 1.02 | 16.6 | 0.246 | 0.0626 | 1.2 |
| 9 | 1.08 | 16.6 | 0.223 | 0.0644 | 0.9 |
| 10 | 1.12 | 16.6 | 0.204 | 0.0687 | 0.7 |
| 11 | 1.17 | 16.6 | 0.211 | 0.0681 | 0.8 |
| 12 | 1.22 | 16.6 | 0.181 | 0.0676 | 0.6 |
| 13 | 1.27 | 16.6 | 0.231 | 0.0724 | 0.8 |
| 14 | 1.33 | 16.6 | 0.232 | 0.0765 | 0.8 |
| 15 | 1.38 | 16.6 | 0.247 | 0.0803 | 0.9 |
| 16 | 1.43 | 16.6 | 0.240 | 0.0857 | 0.7 |
| 17 | 1.47 | 16.6 | 0.224 | 0.0870 | 0.6 |
| 18 | 1.53 | 16.6 | 0.242 | 0.0901 | 0.7 |
| 19 | 1.57 | 16.6 | 0.211 | 0.0928 | 0.5 |
| 20 | 1.62 | 16.6 | 0.204 | 0.0941 | 0.5 |
| 21 | 1.66 | 16.6 | 0.217 | 0.0962 | 0.5 |
| 22 | 1.71 | 16.6 | 0.222 | 0.0938 | 0.6 |
| 23 | 1.75 | 16.6 | 0.216 | 0.0970 | 0.5 |
| 24 | 1.80 | 16.5 | 0.209 | 0.0977 | 0.5 |
| 25 | 1.84 | 16.5 | 0.193 | 0.0999 | 0.4 |
| 26 | 1.89 | 16.5 | 0.213 | 0.1062 | 0.5 |
| 27 | 1.93 | 16.5 | 0.186 | 0.1090 | 0.3 |
| 28 | 1.97 | 16.5 | 0.203 | 0.1174 | 0.4 |
| 29 | 2.02 | 16.5 | 0.181 | 0.1156 | 0.3 |
| 30 | 2.06 | 16.5 | 0.179 | 0.1165 | 0.3 |
| 31 | 2.10 | 16.5 | 0.201 | 0.1162 | 0.4 |
| 32 | 2.15 | 16.5 | 0.192 | 0.1148 | 0.4 |
| 33 | 2.20 | 16.5 | 0.214 | 0.1161 | 0.4 |
| 34 | 2.25 | 16.5 | 0.188 | 0.1197 | 0.3 |
| 35 | 2.29 | 16.5 | 0.177 | 0.1115 | 0.3 |
| 36 | 2.33 | 16.5 | 0.179 | 0.1144 | 0.3 |
| 37 | 2.40 | 16.5 | 0.193 | 0.1237 | 0.3 |
| 38 | 2.45 | 16.4 | 0.136 | 0.1276 | 0.2 |
| 39 | 2.50 | 16.4 | 0.155 | 0.1345 | 0.2 |
| 40 | 2.55 | 16.4 | 0.176 | 0.1401 | 0.2 |
| 41 | 2.59 | 16.4 | 0.151 | 0.1358 | 0.2 |
| 42 | 2.63 | 16.4 | 0.150 | 0.1320 | 0.2 |
| 43 | 2.67 | 16.4 | 0.137 | 0.1393 | 0.1 |
| 44 | 2.72 | 16.4 | 0.151 | 0.1300 | 0.2 |
| 45 | 2.76 | 16.4 | 0.171 | 0.1391 | 0.3 |
| 46 | 2.81 | 16.4 | 0.150 | 0.1536 | 0.2 |
| 47 | 2.85 | 16.4 | 0.156 | 0.1559 | 0.2 |
| 48 | 2.90 | 16.4 | 0.184 | 0.1519 | 0.2 |
| 49 | 2.97 | 16.4 | 0.201 | 0.1697 | 0.3 |
| 50 | 3.01 | 16.3 | 0.209 | 0.1828 | 0.3 |
| 51 | 3.06 | 16.3 | 0.191 | 0.1823 | 0.2 |
| 52 | 3.11 | 16.3 | 0.215 | 0.1705 | 0.3 |
| 53 | 3.17 | 16.3 | 0.243 | 0.1774 | 0.4 |
| 54 | 3.26 | 16.3 | 0.280 | 0.1574 | 0.5 |
| 55 | 3.34 | 16.3 | 0.253 | 0.1493 | 0.5 |
| 56 | 3.42 | 16.3 | 0.234 | 0.1503 | 0.5 |
| 57 | 3.49 | 16.2 | 0.273 | 0.1478 | 0.5 |
| 58 | 3.60 | 16.2 | 0.226 | 0.1580 | 0.4 |
| 59 | 3.73 | 16.2 | 0.387 | 0.1666 | 1.1 |
| 60 | 3.84 | 16.1 | 0.277 | 0.1564 | 0.7 |
| 61 | 4.23 | 16.0 | 0.257 | 0.2572 | 0.3 |
| 62 | 4.32 | 16.0 | 0.376 | 0.2514 | 0.6 |
| 63 | 4.44 | 16.0 | 0.316 | 0.2349 | 0.5 |
| 64 | 4.60 | 15.9 | 0.355 | 0.2953 | 0.6 |
| 65 | 4.91 | 15.8 | 0.375 | 0.5451 | 0.3 |
| 66 | 5.14 | 15.7 | 0.792 | 0.4145 | 1.9 |
| 67 | 5.37 | 15.7 | 0.488 | 0.3364 | 1.2 |
| 68 | 5.73 | 15.5 | 0.547 | 0.6855 | 0.5 |
| 69 | 5.88 | 15.5 | 0.078 | 0.1763 | 0.0 |
| 70 | 6.03 | 15.4 | 0.064 | 0.2468 | 0.0 |
| 71 | 6.18 | 15.4 | 0.317 | 0.3203 | 0.4 |
| 72 | 6.32 | 15.3 | 0.443 | 0.3946 | 0.5 |
| 73 | 6.92 | 15.1 | 0.431 | 0.3942 | 0.6 |
| 74 | 7.04 | 15.0 | 0.160 | 0.3132 | 0.1 |
| 75 | 7.24 | 14.9 | 0.312 | 0.4902 | 0.2 |
| 76 | 7.34 | 14.9 | 0.083 | 0.1466 | 0.1 |
| 77 | 7.42 | 14.8 | 0.064 | 0.1628 | 0.0 |
| 78 | 7.45 | 14.8 | 0.139 | 0.1849 | 0.1 |
| 79 | 7.82 | 14.6 | 0.458 | 0.5188 | 0.6 |
| 80 | 8.01 | 14.6 | 0.293 | 0.6072 | 0.1 |
| 81 | 8.17 | 14.5 | 0.211 | 0.5947 | 0.1 |
| 82 | 8.31 | 14.4 | 0.450 | 0.5394 | 0.4 |
| 83 | 8.75 | 14.2 | 0.219 | 0.6223 | 0.1 |
| 84 | 9.00 | 14.1 | 0.886 | 0.5453 | 2.4 |

The heat capacity comes to 1.35 MJ/(m³ K), and the last column to 0.122 W/(m K). The mean mode moves at 0.26 km/s and has a width of 0.18 THz, against a mean spacing between branches of 9.78/84 = 0.12 THz. Weighted by the particle conductivity, the median speed is 1.07 km/s, the median lifetime 6.3 ps and the median mean free path 5.9 nm.

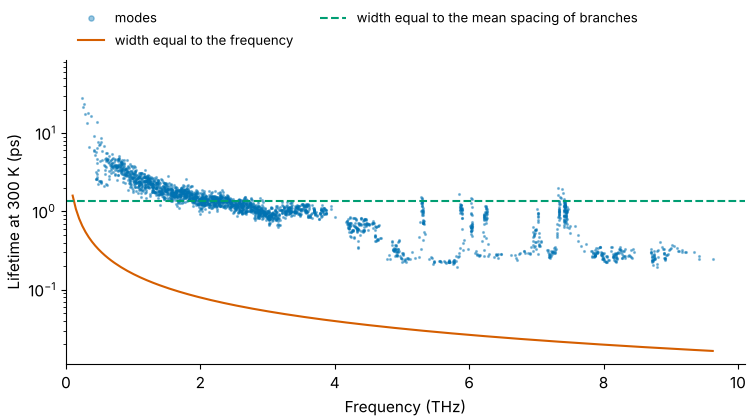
The lifetimes at 300 K of 2,500 modes of S3, picked at random from the mesh's distinct wave vectors. Modes below the dashed line overlap their neighbours, as do some above it where branches crowd. Below the solid line a mode would hardly oscillate, and none of those drawn lies there.

### The conductivity

Conductivities are in W/(m K). x, y and z are the Cartesian axes in which the conventional cell's unit vectors are a = (1.000, 0.000, 0.000), b = (−0.009, 1.000, 0.000), c = (−0.033, −0.278, 0.960).

| T (K) | xx | yy | zz | yz | xz | xy | Mean as particles | Mean between branches | Mean in total | Width ÷ frequency, capped at 100%, mean by heat capacity |
| --- | --- | --- | --- | --- | --- | --- | --- | --- | --- | --- |
| 50 | 0.956 | 0.782 | 0.742 | 0.048 | 0.070 | 0.046 | 0.774 | 0.053 | 0.827 | 0.8% |
| 100 | 0.543 | 0.479 | 0.406 | 0.027 | 0.033 | 0.024 | 0.363 | 0.113 | 0.476 | 1.8% |
| 150 | 0.439 | 0.399 | 0.325 | 0.022 | 0.023 | 0.020 | 0.242 | 0.145 | 0.388 | 2.7% |
| 200 | 0.392 | 0.360 | 0.290 | 0.020 | 0.018 | 0.018 | 0.183 | 0.165 | 0.347 | 3.6% |
| 300 | 0.349 | 0.322 | 0.259 | 0.019 | 0.013 | 0.016 | 0.122 | 0.187 | 0.310 | 5.4% |
| 400 | 0.328 | 0.302 | 0.246 | 0.019 | 0.010 | 0.015 | 0.092 | 0.200 | 0.292 | 7.2% |
| 500 | 0.315 | 0.290 | 0.240 | 0.020 | 0.008 | 0.015 | 0.074 | 0.208 | 0.282 | 9.1% |
| 600 | 0.306 | 0.282 | 0.236 | 0.020 | 0.007 | 0.014 | 0.062 | 0.213 | 0.275 | 10.9% |
| 750 | 0.296 | 0.272 | 0.234 | 0.021 | 0.006 | 0.014 | 0.049 | 0.218 | 0.267 | 13.6% |
| 900 | 0.288 | 0.265 | 0.233 | 0.022 | 0.005 | 0.013 | 0.041 | 0.221 | 0.262 | 16.3% |

At 300 K the principal values are 0.253, 0.316 and 0.360, and the terms between branches give 60% of the mean. From 300 to 600 K the mean goes as T to the power −0.17, where particles with a classical heat capacity would give −1. The value at 50 K hangs on few modes, and is the least sure.

With the heat capacity C, the mean conductivity gives the diffusivity κ/C, which sets how fast a change of temperature spreads, and the effusivity √(κC), which sets how much heat a surface takes up.

| T (K) | κ (W/(m K)) | C (MJ/(m³ K)) | Diffusivity (mm²/s) | Effusivity (W √s/(m² K)) |
| --- | --- | --- | --- | --- |
| 100 | 0.476 | 1.10 | 0.433 | 720 |
| 300 | 0.310 | 1.35 | 0.229 | 650 |
| 600 | 0.275 | 1.39 | 0.198 | 620 |

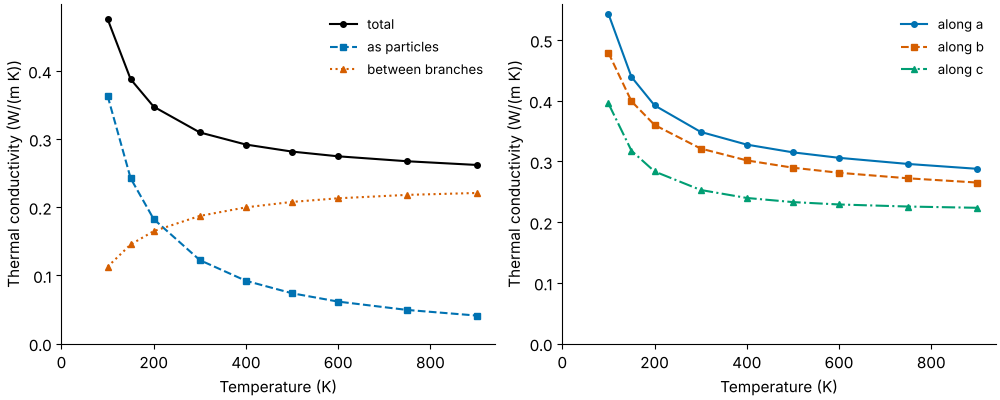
The lattice's thermal conductivity of S3, from the first run (on a mesh, with Lorentzian lines), as the mean over directions with its two parts (left), and in total along the conventional cell's axes (right).

### Which phonons carry it

| Frequency (THz) | Particle conductivity at 300 K (mW/(m K)) |
| --- | --- |
| 0.00 to 0.49 | 57.9 |
| 0.49 to 0.99 | 28.4 |
| 0.99 to 1.48 | 7.9 |
| 1.48 to 1.98 | 5.6 |
| 1.98 to 2.47 | 3.4 |
| 2.47 to 2.97 | 2.2 |
| 2.97 to 3.46 | 2.9 |
| 3.46 to 3.95 | 2.5 |
| 3.95 to 4.45 | 1.4 |
| 4.45 to 4.94 | 0.8 |
| 4.94 to 5.44 | 2.9 |
| 5.44 to 5.93 | 0.8 |
| 5.93 to 6.42 | 0.8 |
| 6.42 to 6.92 | 0.6 |
| 6.92 to 7.41 | 0.5 |
| 7.41 to 7.91 | 0.7 |
| 7.91 to 8.40 | 0.6 |
| 8.40 to 8.90 | 0.2 |
| 8.90 to 9.39 | 2.0 |
| 9.39 to 9.88 | 0.3 |

| Mean free path up to (nm) | Share of the particle conductivity |
| --- | --- |
| 0.12 | 0.8% |
| 0.24 | 4.6% |
| 0.48 | 15.6% |
| 0.96 | 28.3% |
| 1.9 | 36.5% |
| 3.9 | 45.1% |
| 7.7 | 53.3% |
| 15 | 66.4% |
| 31 | 93.9% |

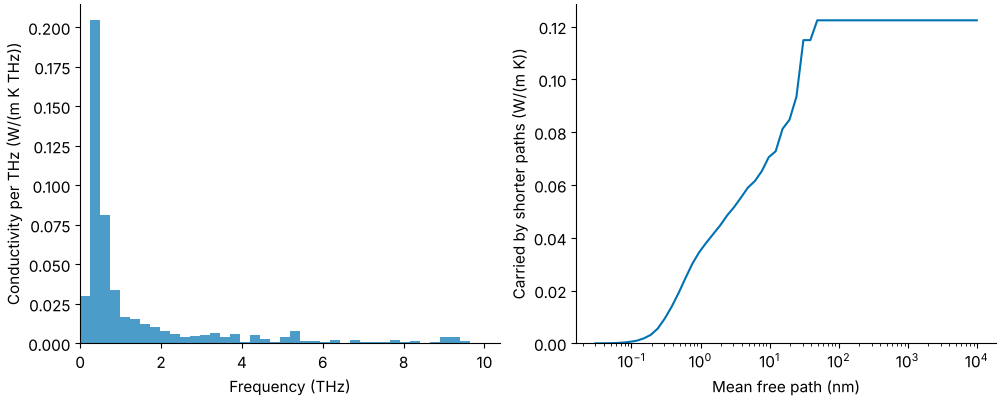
Which phonons of S3 carry the particle part of the conductivity at 300 K, by frequency (left) and accumulated over mean free path (right). Half of it comes from under 0.5 THz, and half from paths shorter than 5.9 nm.

Walls a distance L apart add a rate of about v/L to each mode. This is the mean conductivity with them, taking the terms between branches as unchanged, beside that of an isotopically pure crystal.

| T (K) | Large crystal | L = 10 nm | L = 30 nm | L = 100 nm | L = 1,000 nm | No isotopes |
| --- | --- | --- | --- | --- | --- | --- |
| 100 | 0.476 | 0.262 | 0.322 | 0.390 | 0.462 | 0.479 |
| 300 | 0.310 | 0.263 | 0.282 | 0.298 | 0.308 | 0.310 |
| 600 | 0.275 | 0.258 | 0.266 | 0.271 | 0.274 | 0.275 |

### Convergence

At 300 K, as means over directions in W/(m K):

| Run | Wave vectors | Range of the constants (Å) | As particles | Between branches | Total |
| --- | --- | --- | --- | --- | --- |
| Main | 192 | 6.61 | 0.122 | 0.187 | 0.310 |
| Coarser mesh | 72 | 6.61 | 0.105 | 0.186 | 0.291 |
| Coarser mesh and shorter range | 72 | 5.42 | 0.105 | 0.186 | 0.291 |

The bar below also uses the test against r²SCAN+rVV10 that was made for the thermal expansion, in which the potential's harmonic forces were 1.00 times DFT's, and its anharmonic ones 1.01 times.

The runs' differences give an error bar on the mean at 300 K. Where the finer mesh gives more, what a mesh misses is taken to go as its spacing. The particle part goes as the harmonic constants to the power 3.5, over the square of the cubic ones, and the coherence roughly as the root of the harmonic ones. Scaling each set to match DFT's forces gives the last two rows.

| Source | Arithmetic | Change (W/(m K)) |
| --- | --- | --- |
| Mesh, carried on to an endless one | (0.310 − 0.291)/(∛(192/72) − 1) | 0.049 |
| Range of the constants | 0.291 − 0.291 | 0.000 |
| The potential against DFT, in the particle part | 0.122 × (1.01²/1.00^3.5 − 1) | 0.002 |
| The potential against DFT, in the coherence | 0.187 × (1/√1.00 − 1) | 0.000 |

The root of the sum of their squares is 0.049 W/(m K).

A finite mesh misses the longest sound waves, and relaxation times treat collisions that keep the crystal momentum as if they resisted the flow. Both tend to make the value too low, and leaving out four-phonon scattering and defects makes it too high.

## The polymorph's values

At 300 K the mean is 0.31 ± 0.05 W/(m K). That bar is the mean's alone, and covers the mesh and the range of the third-order constants, and the potential's difference from DFT. It doesn't cover the harmonic supercell's size, four-phonon scattering, the shift of frequencies with temperature or defects, which may matter more.

At 300 K S3 conducts 0.349, 0.321 and 0.253 W/(m K) along its conventional axes a, b and c. Half of its particle part comes from mean free paths under 5.9 nm, and grains of 30 nm would bring the mean down to 0.282 W/(m K).

In S3 52% of the rms force at 600 K isn't harmonic, so its values at that temperature and above are rough. For Rb in S3 43% of the rms force isn't harmonic at 300 K, so that element's motion is rough from there. No separate long-range electric term is added to the phonons, so the splitting of longitudinal from transverse optical modes is missing at Γ and rough near it. The values are for a perfect crystal, and assume that the phase survives at each temperature.




Further known sources of error: the mesh of k-points or wave vectors.